# The vibrations of Rb2Sr2AsN

The nominal charges in Rb2Sr2AsN are Rb +1, Sr +2, As -3 and N -3. These are the harmonic vibrations of its low states, in a learned interatomic potential.

## S1, at 0.0 meV/atom

Harmonic phonons, in a supercell of 36 atoms: the mean frequency is 4.05 THz and the highest 13.84 THz.
At Γ, in THz: 0.00 0.00 0.00 1.14 1.17 1.41 1.67 1.72 1.76 1.85 1.90 1.98 2.08 2.29 2.41 2.44 2.61 2.62 2.75 3.40 3.70 3.77 3.84 3.92 4.31 4.56 4.70 4.78 5.13 5.54 7.45 7.57 8.66 11.18 11.75 13.36
This small supercell only interpolates most wave vectors, so imaginary modes in it are weak evidence of instability. They came out at q = (0, 0, 0.5), 0.43i THz; q = (0, 0, 0.333), 0.37i THz.
The zero-point energy is 25.1 meV/atom. The vibrational free energy is -51.9 meV/atom at 300 K and -417.1 at 900 K, with entropies of 5.17 and 8.40 k per atom.

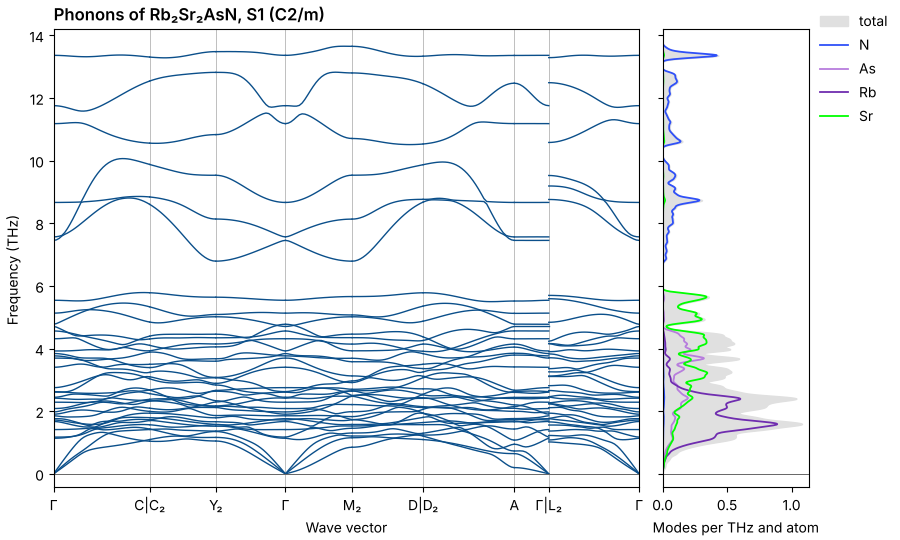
The phonon dispersion of S1, the lowest state, and its density of states by element, from finite displacements in a supercell of 384 atoms in the learned potential, with no splitting of longitudinal and transverse optical modes at Γ. No branch is imaginary. The search's smaller supercell had given 0.43i THz at q = (0, 0, 0.5), which this one doesn't bear out. The top tenth of the frequency range, which ends near 13.7 THz, is 96% N by kinetic energy, and the lowest 15% of the modes are 71% Rb and 16% Sr.

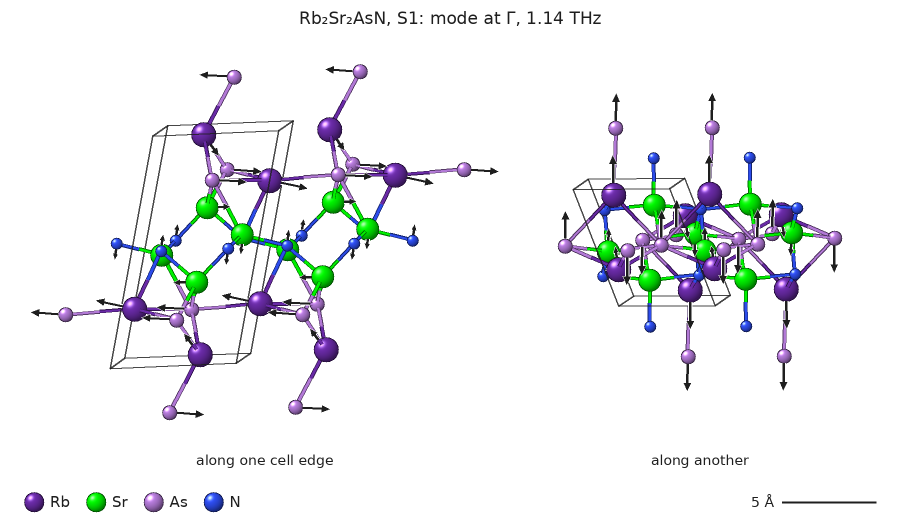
The lowest optical mode at Γ, in S1: 1.14 THz (38 cm⁻¹). By kinetic energy it is 52% Rb and 37% As. The arrows give the atoms' displacements, much enlarged and seen along two edges of the cell. Those under 15% of the largest are left out.

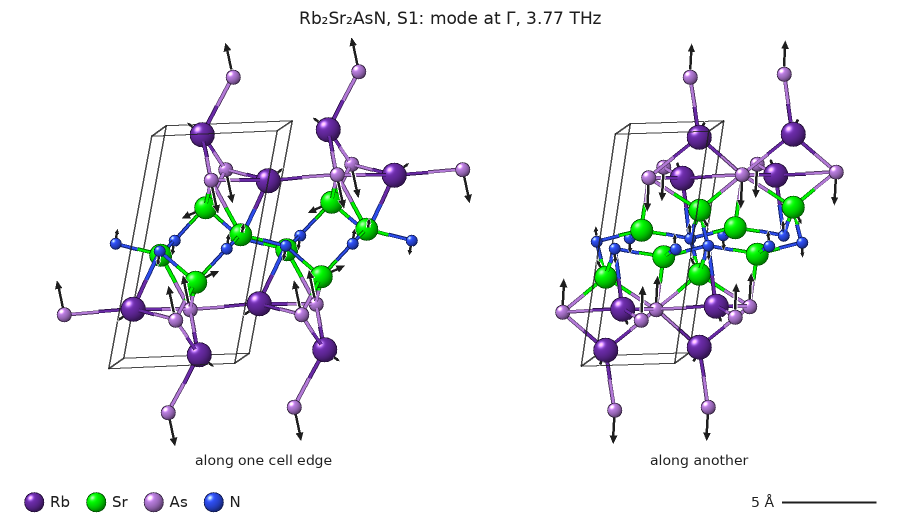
The mode at Γ in which As carries most of the motion, in S1: 3.77 THz (126 cm⁻¹). By kinetic energy it is 64% As, 24% Sr and 10% Rb. The arrows give the atoms' displacements, much enlarged and seen along two edges of the cell. Those under 15% of the largest are left out.

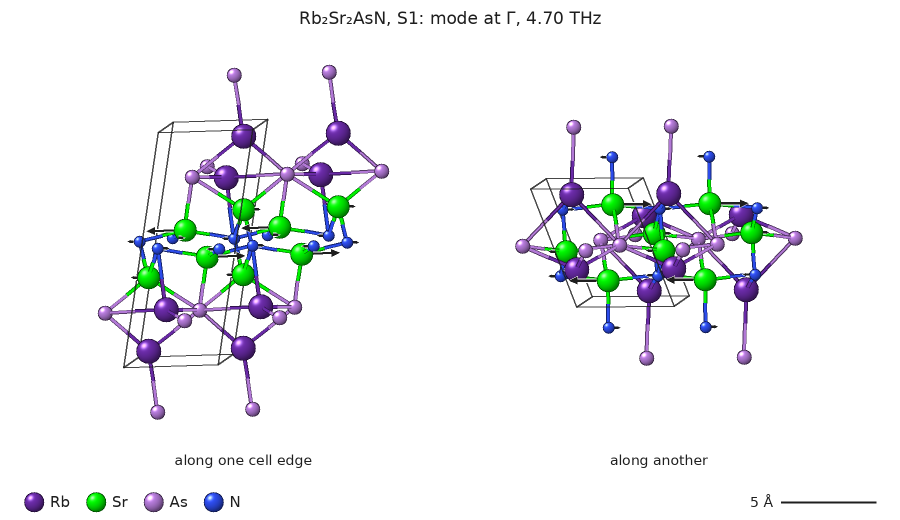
The mode at Γ in which Sr carries most of the motion, in S1: 4.70 THz (157 cm⁻¹). By kinetic energy it is 97% Sr. The arrows give the atoms' displacements, much enlarged and seen along two edges of the cell. Those under 15% of the largest are left out.

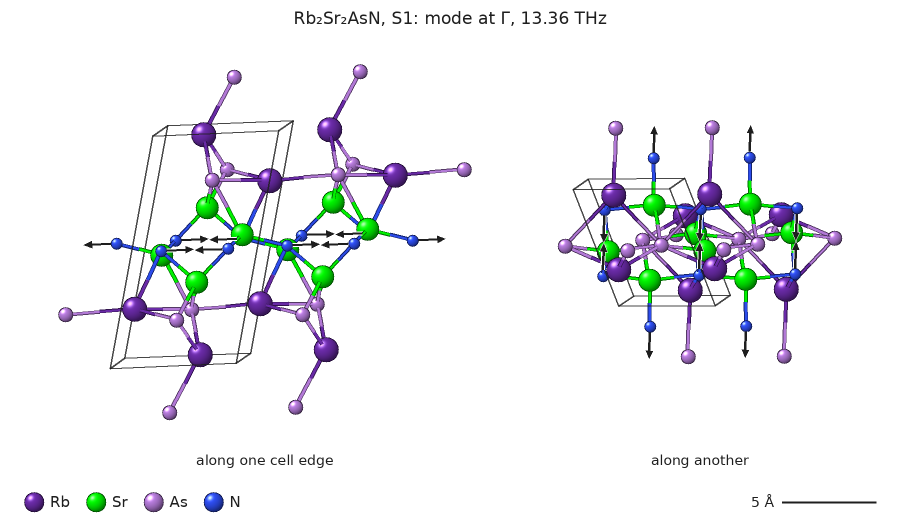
The highest mode at Γ, in S1: 13.36 THz (446 cm⁻¹). By kinetic energy it is 98% N. The arrows give the atoms' displacements, much enlarged and seen along two edges of the cell. Those under 15% of the largest are left out.

## S2, at +6.9 meV/atom

Harmonic phonons, in a supercell of 96 atoms: the mean frequency is 4.06 THz and the highest 13.79 THz.
At the few wave vectors tested for instability, no mode lies below 0.3i THz.
The zero-point energy is 25.2 meV/atom. The vibrational free energy is -51.6 meV/atom at 300 K and -416.2 at 900 K, with entropies of 5.16 and 8.39 k per atom.

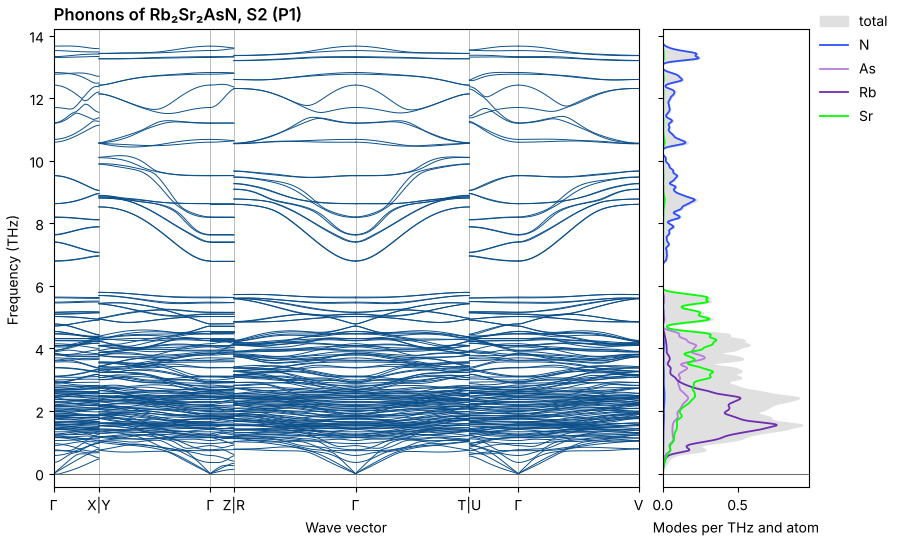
The phonon dispersion of S2, at +6.9 meV/atom, and its density of states by element, from finite displacements in a supercell of 768 atoms in the learned potential, with no splitting of longitudinal and transverse optical modes at Γ. No branch is imaginary. The top tenth of the frequency range, which ends near 13.7 THz, is 96% N by kinetic energy, and the lowest 15% of the modes are 72% Rb.

## S3, at +7.1 meV/atom

Harmonic phonons, in a supercell of 96 atoms: the mean frequency is 4.26 THz and the highest 44.34 THz.
At the few wave vectors tested for instability, no mode lies below 0.3i THz.
The zero-point energy is 26.4 meV/atom. The vibrational free energy is -57.5 meV/atom at 300 K and -437.3 at 900 K, with entropies of 5.47 and 8.67 k per atom.

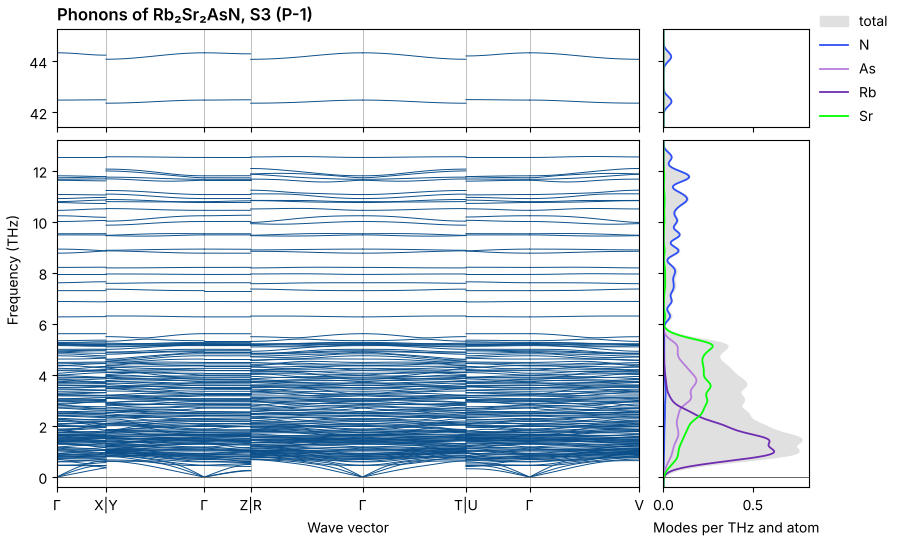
The phonon dispersion of S3, at +7.1 meV/atom, and its density of states by element, from finite displacements in a supercell of 384 atoms in the learned potential, with no splitting of longitudinal and transverse optical modes at Γ (the frequency axis is broken). No branch is imaginary. The top tenth of the frequency range, which ends near 44.3 THz, is 100% N by kinetic energy, and the lowest 15% of the modes are 79% Rb.
